# Adsorption of small molecules: Lu6GeAu, polymorph F1 (part 2 of 2)

Calculated in a learned interatomic potential, except where DFT or a functional is named. The DFT runs are in VASP (r²SCAN+rVV10).

Lu6GeAu is treated as an alloy, with no charges.

## The check in DFT

```
  FREE ENERGIE OF THE ION-ELECTRON SYSTEM (eV)
  ---------------------------------------------------
  free  energy   TOTEN  =     -2318.03785172 eV

  energy  without entropy=    -2317.68484756  energy(sigma->0) =    -2317.86134964

 dipolmoment           0.000000      0.000000     -0.081088 electrons x Angstroem

 POSITION                                       TOTAL-FORCE (eV/Angst)
 -----------------------------------------------------------------------------------
     10.35980     10.26337     15.94738        -0.315663     -0.023160     -0.111676
     10.73326     10.43998     17.36674        -0.048232     -0.098115      0.235710
     13.57249     11.24743      8.01568        -0.054209      0.058828     -0.259942
      6.44994     13.58142     10.57401         0.125102     -0.012086     -0.113957
      4.22897      8.61611     11.42735        -0.077993      0.107899     -0.138921
     11.15883     12.08661     11.45550         0.162815      0.068138     -0.211526
      8.90143      8.91126     13.16529         0.138416      0.131517      0.022833
     13.86950     11.34955     15.87743        -0.108461     -0.022122      0.175470
     11.30454      6.34487     16.49038        -0.067009     -0.058942      0.056953
      6.59168      9.53605     16.54123         0.076969      0.131119      0.216633
     12.51086      8.61724      8.17027         0.103658     -0.005762     -0.262587
      9.08457      8.47642      7.99284         0.097115     -0.037968     -0.280098
      2.11623      1.48302      8.25157        -0.025125      0.103298     -0.078551
      6.60704      2.49757      8.34558         0.148335      0.112083     -0.188284
     10.35493      2.75363      8.57427         0.257582      0.073395     -0.249699
     13.11010      4.88901      8.65037        -0.036085     -0.183161     -0.185780
      4.20333      9.49335      8.69251         0.137762     -0.047290     -0.006042
      7.18523     11.42401      8.73178         0.062709      0.135449     -0.089073
     15.76743     12.84965      8.69992        -0.107782      0.042576     -0.126894
     10.76540     11.54378      8.62902        -0.037307     -0.021050     -0.002681
      8.09226      5.40600      9.50733        -0.205365      0.009124     -0.119389
      4.62474      6.07711      9.63405         0.002985     -0.123665     -0.228460
      8.37202      0.13516      9.91244         0.143665      0.059042      0.056518
      4.82278      0.48141     10.25248        -0.101142      0.039651     -0.069094
      7.01559      8.47995     10.65228         0.064174      0.110208      0.068259
     13.51942     10.57557     10.75869        -0.038352     -0.203454      0.333477
     10.56135      8.87996     10.83610        -0.273160      0.000146      0.047959
     13.42668      7.19706     10.99089        -0.118075      0.162145      0.002262
      2.50769      3.01393     11.29278        -0.193132      0.125445      0.394459
     11.20571      1.15263     11.35455         0.125473     -0.267207      0.003844
     10.95704      4.51644     11.42699         0.006382      0.193636      0.179807
      5.97219      3.48629     11.68308        -0.127932     -0.059934     -0.371563
      8.38752     11.40085     11.72994         0.065626     -0.256822      0.233243
      4.91957     11.44238     11.74390         0.118037      0.030008     -0.117803
      8.11229      6.13067     12.97975        -0.140097     -0.130705      0.183351
      4.63200      6.26810     12.98875        -0.036333     -0.005020      0.160647
     13.65029     12.81131     13.29414         0.208940     -0.043427     -0.058151
      2.61003      0.23954     13.32469        -0.042883     -0.117104      0.291426
      6.05131      0.40401     13.42290        -0.114996      0.161740      0.288553
      8.85363      2.59092     13.64064        -0.122127      0.196601     -0.046130
     11.37670      7.08934     13.71041         0.138265     -0.084121      0.080820
     14.33769      9.20758     13.79266         0.177400     -0.172681     -0.048240
     11.21991     10.50161     13.82764         0.002787     -0.092695      0.002535
      6.12762      9.10399     13.79060        -0.052770      0.116516      0.022657
      3.81561      3.19600     14.50788        -0.013619     -0.005858     -0.132597
     11.91139      3.71397     14.74670         0.024053     -0.015124     -0.224210
      8.29927     11.40469     15.26956         0.026961     -0.161197     -0.006003
      4.93827     11.88647     15.17781         0.026543      0.155320     -0.158133
      2.42593      6.23087     15.71957        -0.039073      0.147768      0.124296
      9.04246      8.27121     15.99363         0.147052      0.115862     -0.194368
      6.01514      6.56736     15.92213         0.026365      0.016701      0.137159
      9.06236      4.79745     16.04009        -0.061902      0.011736      0.197527
      9.80249      0.69293     16.25496        -0.297984     -0.048600      0.045455
     11.28458     12.35009     16.53458         0.094074      0.192043      0.182084
      6.66475      2.17115     16.38798        -0.012085     -0.183034      0.008824
      1.84854      1.19658     16.43744         0.005256      0.009901      0.103508
      3.94784      9.15339     16.77435        -0.115963     -0.198619      0.063329
     12.23043      9.03793     16.66712         0.236215     -0.010924      0.225630
      6.42237      7.58375      8.07903         0.023725      0.047450      0.182383
      4.09268      3.33343      9.10229         0.108896     -0.026699      0.008952
     10.79879      6.45955      9.30090         0.057847     -0.035116      0.032455
      8.62698      2.85712     10.80870        -0.164846     -0.168245     -0.217039
      1.94669      5.25119     13.03978         0.021772     -0.064248     -0.026610
     11.58128      0.90218     14.14902         0.084671      0.049989      0.161237
      6.50093      4.16562     14.46749        -0.041470      0.214367     -0.008273
      4.46447      0.49049     15.74715        -0.056454     -0.145547     -0.198480
 -----------------------------------------------------------------------------------
    total drift:                               -0.009413     -0.011177     -0.091063
```

For CO alone:

```
  FREE ENERGIE OF THE ION-ELECTRON SYSTEM (eV)
  ---------------------------------------------------
  free  energy   TOTEN  =       -16.20059487 eV

  energy  without entropy=      -16.20059487  energy(sigma->0) =      -16.20059487
```

So E = −2317.8613 − (−2297.3398) − (−16.2006) = −4.321 eV, against PET-MAD's −4.215. The largest force on the molecule's atoms is 0.34 eV/Å.

With CO₂:

```
       N       E                     dE             d eps       ncg     rms          rms(c)
DAV:   1    -0.232733272552E+04   -0.23273E+04   -0.28040E+01 16170   0.331E+01    0.105E+01
DAV:   2    -0.238543052897E+04   -0.58098E+02   -0.11398E+02 17115   0.144E+02    0.232E+01
DAV:   3    -0.232411522401E+04    0.61315E+02   -0.11336E+02 17415   0.380E+01    0.643E+00
DAV:   4    -0.232613484491E+04   -0.20196E+01   -0.14397E+01 17655   0.223E+01    0.527E+00
DAV:   5    -0.232599085809E+04    0.14399E+00   -0.60729E+00 15945   0.206E+01    0.303E+00
DAV:   6    -0.232605087337E+04   -0.60015E-01   -0.27219E+00 15180   0.119E+01    0.172E+00
DAV:   7    -0.232600076298E+04    0.50110E-01   -0.86206E-01 15150   0.882E+00    0.107E+00
DAV:   8    -0.232605939217E+04   -0.58629E-01   -0.56425E-01 15405   0.444E+00    0.915E-01
DAV:   9    -0.232609012661E+04   -0.30734E-01   -0.39260E-01 15555   0.286E+00    0.674E-01
DAV:  10    -0.232610711804E+04   -0.16991E-01   -0.16999E-01 15075   0.212E+00    0.440E-01
DAV:  11    -0.232611927387E+04   -0.12156E-01   -0.11311E-01 16365   0.145E+00    0.317E-01
DAV:  12    -0.232612606044E+04   -0.67866E-02   -0.65775E-02 15795   0.979E-01    0.204E-01
DAV:  13    -0.232612952756E+04   -0.34671E-02   -0.28732E-02 14640   0.735E-01    0.138E-01
DAV:  14    -0.232613276899E+04   -0.32414E-02   -0.28612E-02 15210   0.443E-01    0.101E-01
DAV:  15    -0.232613387106E+04   -0.11021E-02   -0.41121E-03 13905   0.288E-01    0.681E-02
DAV:  16    -0.232613462230E+04   -0.75125E-03   -0.13483E-03 11250   0.288E-01    0.421E-02
DAV:  17    -0.232613481264E+04   -0.19034E-03   -0.11693E-03 10860   0.199E-01    0.329E-02
DAV:  18    -0.232613491073E+04   -0.98089E-04   -0.81833E-04 10635   0.131E-01    0.255E-02
DAV:  19    -0.232613502927E+04   -0.11854E-03   -0.78425E-04 12210   0.780E-02    0.207E-02
DAV:  20    -0.232613508937E+04   -0.60096E-04   -0.17533E-04  8310   0.527E-02
   1 F= -.23261351E+04 E0= -.23259458E+04  d E =-.378548E+00

  FREE ENERGIE OF THE ION-ELECTRON SYSTEM (eV)
  ---------------------------------------------------
  free  energy   TOTEN  =     -2326.13508937 eV

  energy  without entropy=    -2325.75654177  energy(sigma->0) =    -2325.94581557

 dipolmoment           0.000000      0.000000     -0.002628 electrons x Angstroem

 POSITION                                       TOTAL-FORCE (eV/Angst)
 -----------------------------------------------------------------------------------
      1.95145      3.09766     16.66619        -0.393510     -0.388813      0.130395
      2.41057      4.27750     16.21092         0.271806      0.429701     -0.026907
      2.58301      2.56332     17.67117         0.045383      0.053470      0.158993
     13.57249     11.24743      8.01568        -0.061118      0.052612     -0.268286
      6.44994     13.58142     10.57401         0.132149      0.030108     -0.024143
      4.22897      8.61611     11.42735        -0.115493      0.068125     -0.142962
     11.15883     12.08661     11.45550         0.138788     -0.033450     -0.398488
      8.89596      8.92545     13.15753         0.157964      0.090422      0.015552
     13.82007     11.32210     15.93512        -0.111490     -0.015743     -0.065042
     11.26276      6.37578     16.52571         0.009635     -0.126959      0.058875
      6.62408      9.56843     16.50713        -0.046268      0.108198      0.265644
     12.51086      8.61724      8.17027         0.103032     -0.007367     -0.248761
      9.08457      8.47642      7.99284         0.106598     -0.024557     -0.270829
      2.11623      1.48302      8.25157        -0.017252      0.102058     -0.074183
      6.60704      2.49757      8.34558         0.146922      0.112314     -0.183140
     10.35493      2.75363      8.57427         0.262009      0.078753     -0.265034
     13.11010      4.88901      8.65037        -0.053374     -0.163986     -0.154288
      4.20333      9.49335      8.69251         0.112827     -0.041527      0.023055
      7.18523     11.42401      8.73178         0.074458      0.147403     -0.072068
     15.76743     12.84965      8.69992        -0.118931      0.025807     -0.143669
     10.76540     11.54378      8.62902        -0.062996     -0.008601     -0.047332
      8.09226      5.40600      9.50733        -0.205465     -0.021644     -0.121575
      4.62474      6.07711      9.63405         0.006358     -0.138266     -0.245548
      8.37202      0.13516      9.91244         0.119435      0.061431      0.062973
      4.82278      0.48141     10.25248        -0.079292     -0.026823     -0.110416
      7.01559      8.47995     10.65228         0.064345      0.154434      0.027079
     13.51942     10.57557     10.75869        -0.119908     -0.209761      0.269871
     10.56135      8.87996     10.83610        -0.287865      0.034134     -0.083902
     13.42668      7.19706     10.99089        -0.132561      0.242789      0.039538
      2.50769      3.01393     11.29278        -0.103279      0.067105      0.418297
     11.20571      1.15263     11.35455         0.101095     -0.299798     -0.000156
     10.95704      4.51644     11.42699         0.108115      0.164713      0.434275
      5.97219      3.48629     11.68308        -0.142286     -0.007548     -0.285107
      8.38752     11.40085     11.72994        -0.032995     -0.148610      0.237655
      4.91957     11.44238     11.74390         0.150136      0.005145     -0.229129
      8.08459      6.14085     12.96583        -0.220828     -0.202143      0.140774
      4.58358      6.23407     12.97294         0.036262      0.026293      0.151151
     13.59741     12.77716     13.30613         0.152629     -0.010655      0.062841
      2.56051      0.30105     13.35769        -0.098293      0.035434      0.229967
      6.04172      0.42658     13.38265        -0.058364      0.168814      0.188998
      8.88856      2.55547     13.64727        -0.159047      0.176205     -0.013197
     11.35043      7.07283     13.74941         0.030513     -0.004771     -0.053316
     14.31877      9.23835     13.78840         0.059862     -0.143199      0.090052
     11.19628     10.47108     13.79005         0.207682      0.009042      0.028152
      6.12150      9.08117     13.76733        -0.074457      0.136641     -0.072071
      3.82005      3.24947     14.68496         0.027155     -0.111753     -0.120377
     12.03645      3.55838     14.96281        -0.009871     -0.052742     -0.111506
      8.27807     11.43843     15.21336        -0.006730     -0.187343      0.056926
      4.87642     11.81659     15.08190         0.093127      0.202438     -0.046106
      2.43609      6.34545     15.67299        -0.024538      0.056048     -0.013088
      9.02848      8.23263     15.93955         0.197703      0.113712     -0.183127
      6.04529      6.59243     15.88339        -0.132648     -0.052564      0.139872
      9.04541      4.83879     15.96358         0.127444     -0.107909      0.206492
      9.81738      0.60555     16.31150        -0.327115      0.107570      0.042540
     11.33563     12.56658     16.25160         0.038918      0.149191      0.326825
      6.73642      2.15917     16.38987         0.095256     -0.098998      0.033560
      1.81633      0.82663     16.67721         0.068322     -0.029221     -0.094274
      3.95087      9.19423     16.80667        -0.005369     -0.170555      0.143167
     12.25527      8.98003     16.54229        -0.064013      0.024804      0.335339
      6.42237      7.58375      8.07903         0.024361      0.041019      0.155875
      4.09268      3.33343      9.10229         0.111184     -0.005648      0.012003
     10.79879      6.45955      9.30090         0.038427     -0.042330      0.031495
      8.62698      2.85712     10.80870        -0.174985     -0.194028     -0.187663
      1.86912      5.20614     12.99441         0.130941     -0.002725     -0.034299
     11.48552      0.83046     14.13729        -0.014811     -0.124913     -0.042428
      6.51194      4.14105     14.46125        -0.095124      0.203939      0.004241
      4.49093      0.48576     15.70525        -0.000567     -0.274919     -0.090053
 -----------------------------------------------------------------------------------
    total drift:                                0.066767      0.035511      0.109571
```

For CO₂ alone:

```
  FREE ENERGIE OF THE ION-ELECTRON SYSTEM (eV)
  ---------------------------------------------------
  free  energy   TOTEN  =       -25.19075556 eV

  energy  without entropy=      -25.19075556  energy(sigma->0) =      -25.19075556
```

So E = −2325.9458 − (−2297.3398) − (−25.1908) = −3.415 eV, against PET-MAD's −3.809. The largest force on the molecule's atoms is 0.57 eV/Å.

With H₂O:

```
       N       E                     dE             d eps       ncg     rms          rms(c)
DAV:   1    -0.231801375339E+04   -0.23180E+04   -0.31710E+01 17355   0.454E+01    0.104E+01
DAV:   2    -0.248114498924E+04   -0.16313E+03   -0.14290E+02 16515   0.189E+02    0.444E+01
DAV:   3    -0.230779521720E+04    0.17335E+03   -0.92872E+01 17580   0.619E+01    0.715E+00
DAV:   4    -0.231305746540E+04   -0.52622E+01   -0.26277E+01 17550   0.287E+01    0.707E+00
DAV:   5    -0.231347981840E+04   -0.42235E+00   -0.55398E+00 16800   0.827E+00    0.640E+00
DAV:   6    -0.231366614069E+04   -0.18632E+00   -0.21858E+00 14625   0.157E+01    0.486E+00
DAV:   7    -0.231371474946E+04   -0.48609E-01   -0.11956E+00 15675   0.158E+01    0.297E+00
DAV:   8    -0.231375942289E+04   -0.44673E-01   -0.92571E-01 15345   0.115E+01    0.213E+00
DAV:   9    -0.231365977705E+04    0.99646E-01   -0.65314E-01 15795   0.715E+00    0.124E+00
DAV:  10    -0.231371530188E+04   -0.55525E-01   -0.48568E-01 14925   0.326E+00    0.127E+00
DAV:  11    -0.231373172951E+04   -0.16428E-01   -0.26031E-01 16410   0.239E+00    0.907E-01
DAV:  12    -0.231375061082E+04   -0.18881E-01   -0.21379E-01 18630   0.125E+00    0.763E-01
DAV:  13    -0.231375874333E+04   -0.81325E-02   -0.66925E-02 17745   0.740E-01    0.708E-01
DAV:  14    -0.231375900009E+04   -0.25676E-03   -0.73750E-03 14925   0.692E-01    0.598E-01
DAV:  15    -0.231375902814E+04   -0.28057E-04   -0.61468E-03 15285   0.152E+00    0.322E-01
DAV:  16    -0.231375962869E+04   -0.60054E-03   -0.62685E-03 15840   0.100E+00    0.169E-01
DAV:  17    -0.231376039300E+04   -0.76432E-03   -0.97984E-03 16980   0.317E-01    0.150E-01
DAV:  18    -0.231376079555E+04   -0.40254E-03   -0.44015E-03 13410   0.157E-01    0.146E-01
DAV:  19    -0.231376094058E+04   -0.14504E-03   -0.15168E-03 13215   0.711E-02    0.152E-01
DAV:  20    -0.231376095554E+04   -0.14961E-04   -0.15637E-04  8070   0.321E-02
   1 F= -.23137610E+04 E0= -.23135721E+04  d E =-.377808E+00

  FREE ENERGIE OF THE ION-ELECTRON SYSTEM (eV)
  ---------------------------------------------------
  free  energy   TOTEN  =     -2313.76095554 eV

  energy  without entropy=    -2313.38314798  energy(sigma->0) =    -2313.57205176

 dipolmoment           0.000000      0.000000     -0.100617 electrons x Angstroem

 POSITION                                       TOTAL-FORCE (eV/Angst)
 -----------------------------------------------------------------------------------
      7.81475     13.43513     18.15684        -0.003584      0.008512     -0.001395
      6.49576     12.64595     18.30557         0.006820     -0.045474      0.026642
      6.85967     13.54879     18.37402         0.005563     -0.010213      0.117577
     13.57249     11.24743      8.01568        -0.050633      0.048864     -0.258925
      6.44994     13.58142     10.57401         0.115416      0.018258     -0.101345
      4.22897      8.61611     11.42735        -0.022851      0.092534     -0.137481
     11.15883     12.08661     11.45550         0.187150     -0.062469     -0.367365
      8.92473      8.93895     13.18472         0.169355      0.098804      0.001543
     13.83541     11.31901     15.94039        -0.045540     -0.053146     -0.012149
     11.33140      6.28982     16.50090        -0.040952     -0.076886      0.108880
      6.67791      9.61772     16.59579        -0.072394      0.149004      0.111511
     12.51086      8.61724      8.17027         0.101541     -0.004999     -0.259430
      9.08457      8.47642      7.99284         0.096044     -0.042592     -0.291537
      2.11623      1.48302      8.25157        -0.011065      0.081086     -0.087245
      6.60704      2.49757      8.34558         0.134381      0.114153     -0.185201
     10.35493      2.75363      8.57427         0.237690      0.075712     -0.272222
     13.11010      4.88901      8.65037        -0.043256     -0.166761     -0.184905
      4.20333      9.49335      8.69251         0.131089     -0.054062      0.006837
      7.18523     11.42401      8.73178         0.068422      0.146737     -0.078959
     15.76743     12.84965      8.69992        -0.087015      0.033770     -0.142156
     10.76540     11.54378      8.62902        -0.037530     -0.010763     -0.028635
      8.09226      5.40600      9.50733        -0.192371     -0.016064     -0.074805
      4.62474      6.07711      9.63405        -0.013043     -0.111544     -0.197261
      8.37202      0.13516      9.91244         0.122782      0.028230      0.080079
      4.82278      0.48141     10.25248        -0.078174     -0.041388     -0.051089
      7.01559      8.47995     10.65228         0.048092      0.125686      0.091797
     13.51942     10.57557     10.75869        -0.093889     -0.219579      0.324349
     10.56135      8.87996     10.83610        -0.280586      0.046953     -0.053878
     13.42668      7.19706     10.99089        -0.116942      0.170021      0.082565
      2.50769      3.01393     11.29278        -0.211019      0.123086      0.366004
     11.20571      1.15263     11.35455         0.111968     -0.280104      0.143322
     10.95704      4.51644     11.42699         0.026705      0.217529      0.237669
      5.97219      3.48629     11.68308        -0.124439     -0.003336     -0.371078
      8.38752     11.40085     11.72994         0.045341     -0.246990      0.141435
      4.91957     11.44238     11.74390         0.105013     -0.019978     -0.128254
      8.12913      6.15161     12.99414        -0.199454     -0.189244      0.104712
      4.64449      6.27159     13.00147        -0.018628     -0.018035      0.145797
     13.63161     12.79121     13.31584         0.075434      0.006519      0.023380
      2.57287      0.24340     13.33499         0.005868     -0.156242      0.153988
      6.03565      0.38976     13.40140        -0.106503      0.203348      0.194129
      8.83412      2.57200     13.64490        -0.112783      0.159122     -0.043608
     11.39954      7.12569     13.74345         0.090824     -0.045070     -0.023877
     14.34612      9.20295     13.79910         0.012362     -0.156114     -0.002240
     11.24849     10.48620     13.81482         0.203181      0.036779     -0.000525
      6.15139      9.11253     13.81338        -0.057897      0.109091     -0.010905
      3.82083      3.17270     14.51111        -0.005014      0.010804     -0.116584
     11.90786      3.69592     14.74481         0.001283      0.035451     -0.179948
      8.34854     11.44586     15.19716        -0.052908     -0.139278      0.137770
      4.91351     11.86285     15.14244         0.101210      0.156524     -0.086121
      2.44930      6.21205     15.73112         0.140642      0.105485      0.037161
      9.05155      8.20901     15.95275         0.143835      0.073175     -0.171433
      6.06293      6.56481     15.93944         0.004260     -0.045714      0.165803
      9.06101      4.79609     16.03235        -0.057445     -0.014359      0.220119
      9.79036      0.70081     16.28293        -0.292579      0.002944      0.041628
     11.35888     12.59940     16.27275         0.017764      0.096822      0.326205
      6.65365      2.20835     16.42577         0.082578     -0.086009      0.006884
      1.82122      1.09523     16.51810        -0.013749      0.071196      0.117762
      3.99015      9.15551     16.75051         0.015715     -0.217007      0.128270
     12.31237      8.91530     16.53488        -0.063934      0.134385      0.329020
      6.42237      7.58375      8.07903         0.017097      0.044507      0.170868
      4.09268      3.33343      9.10229         0.109738     -0.018251      0.017765
     10.79879      6.45955      9.30090         0.051922     -0.053527      0.056987
      8.62698      2.85712     10.80870        -0.163826     -0.174576     -0.158103
      1.95992      5.23866     13.04579         0.018279     -0.066730     -0.039213
     11.55805      0.88768     14.16537         0.023159      0.050696      0.095689
      6.49765      4.17178     14.45742        -0.097169      0.166948      0.027992
      4.47295      0.52481     15.76520        -0.061351     -0.196230     -0.224273
 -----------------------------------------------------------------------------------
    total drift:                                0.043704     -0.002755     -0.273635
```

So E = −2313.5721 − (−2297.3398) − (−15.0644) = −1.168 eV, against PET-MAD's −1.177. The largest force on the molecule's atoms is 0.12 eV/Å.

## Result

| Molecule | PET-MAD (eV) | DFT at that geometry, where checked (eV) | Closest contacts (Å) |
| --- | --- | --- | --- |
| H₂O, split | −4.35 | −4.45 | H–Lu 2.18, O–Lu 2.18 |
| CO | −4.22 | −4.32 | O–Lu 2.16, C–Lu 2.30 |
| CO₂ | −3.81 | −3.42 | O–Lu 2.14, C–Lu 2.28 |
| NH₃ | −1.29 |  | N–Lu 2.39, H–Lu 2.79 |
| H₂O | −1.18 | −1.17 | O–Lu 2.31, H–Lu 2.63 |

DFT differs from PET-MAD by −0.10, −0.11, +0.39 and +0.01 eV. The largest in size, 0.39 eV, is taken as PET-MAD's error bar for the molecules that were checked.

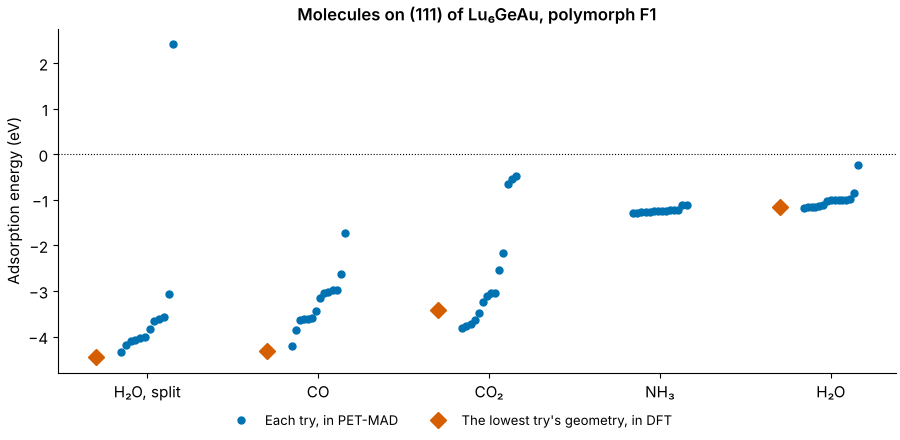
The adsorption energy at the end of each try that counts. Below zero the molecule is bound.

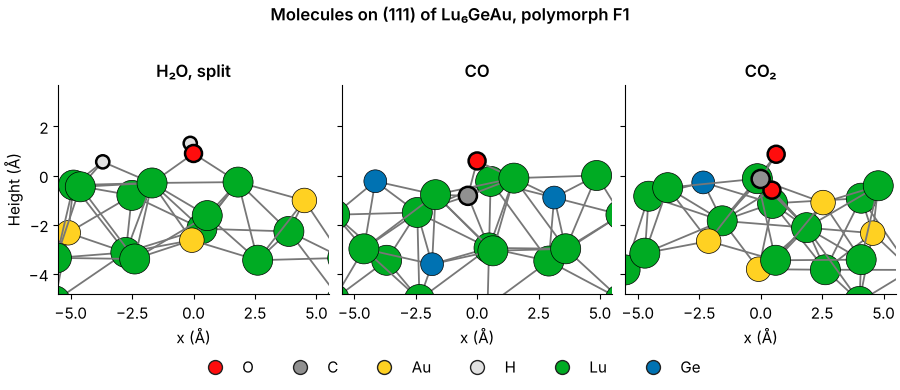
The geometries of the most strongly bound molecules in PET-MAD, seen along y, with a slice of the slab 7.2 Å deep. The molecule's atoms have heavy outlines and are drawn in front, and heights are from the face's outermost atom, which can lie outside the slice.

## Limits

These are static energies at 0 K for one molecule in each cell, with no zero-point energy or entropy. No barrier to splitting was calculated, and a search from random starts can miss the lowest site. Molecules with a spin, such as O₂, were left out, as PET-MAD has none. Spin–orbit coupling is left out, though it is strong in Au.
